# Carrier masses and polarons: GdMnSbO5, polymorph S2

The bands are VASP's, in r²SCAN, with a Hubbard U where the polymorph has one.

The nominal charges in GdMnSbO5 are Gd +3, Mn +2, Sb +5 and O -2.

## Carrier masses and polarons of GdMnSbO5 (S2)

The values are those of state S2, which stands for the polymorph.

### The bands

The cell, in Å, is the one relaxed in r²SCAN+rVV10, with 32 atoms. Tensors below are in its Cartesian frame, directions in square brackets are the nearest short multiples of its vectors, within 8°, and k-points are fractions of its reciprocal vectors.

```
    0.0000    -5.2685     0.0000
   -7.2525     0.0000     0.0000
    0.0000     0.0000   -10.1575
```

The density was found in r²SCAN+U without spin–orbit coupling, in VASP, with plane waves to 500 eV on a 5×4×3 mesh. rVV10, which serves the forces, is left out. U − J is 1.8 eV on Mn d, as fixed by matching HSE06's moment in this compound; 4.7 eV on Gd f, as fixed by linear response in this compound. The moments were started opposed, as in the lowest of the calculated orders, and the cell ended with 0.0 μB. That state is kept at every temperature.

VASP printed these iterations, with the energy, its change and the residuals:

```
       N       E                     dE             d eps       ncg     rms          rms(c)
DAV:   1     0.838904988547E+04    0.83890E+04   -0.88983E+04 26274   0.115E+04
DAV:   2     0.321445484885E+04   -0.51746E+04   -0.44617E+04 21414   0.231E+03
DAV:   3     0.616216272073E+03   -0.25982E+04   -0.24391E+04 23219   0.834E+02
DAV:   4    -0.234427811444E+03   -0.85064E+03   -0.77173E+03 27979   0.592E+02
DAV:   5    -0.488274393265E+03   -0.25385E+03   -0.22907E+03 28079   0.458E+02
DAV:   6    -0.576790730147E+03   -0.88516E+02   -0.84683E+02 28298   0.275E+02    0.771E+02
DAV:   7    -0.509129723726E+03    0.67661E+02   -0.41684E+02 27904   0.215E+02    0.171E+02
DAV:   8    -0.517978126450E+03   -0.88484E+01   -0.11959E+02 28368   0.134E+02    0.148E+02
DAV:   9    -0.519488899357E+03   -0.15108E+01   -0.82892E+01 28368   0.101E+02    0.376E+01
DAV:  10    -0.523453130030E+03   -0.39642E+01   -0.44719E+01 28308   0.625E+01    0.384E+01
DAV:  11    -0.524831030128E+03   -0.13779E+01   -0.13194E+01 28358   0.407E+01    0.509E+01
DAV:  12    -0.525348906526E+03   -0.51788E+00   -0.50257E+00 28342   0.219E+01    0.808E+01
DAV:  13    -0.525565796410E+03   -0.21689E+00   -0.36977E+00 27416   0.281E+01    0.225E+01
DAV:  14    -0.525963178088E+03   -0.39738E+00   -0.23827E+00 28136   0.126E+01    0.134E+01
DAV:  15    -0.526037918966E+03   -0.74741E-01   -0.86591E-01 28280   0.930E+00    0.265E+01
DAV:  16    -0.525945365479E+03    0.92553E-01   -0.41727E-01 27680   0.724E+00    0.311E+01
DAV:  17    -0.525927288603E+03    0.18077E-01   -0.33879E-01 27896   0.542E+00    0.283E+01
DAV:  18    -0.525887930471E+03    0.39358E-01   -0.23881E-01 27192   0.636E+00    0.157E+01
DAV:  19    -0.525899205492E+03   -0.11275E-01   -0.32532E-01 28336   0.482E+00    0.645E+00
DAV:  20    -0.525911719912E+03   -0.12514E-01   -0.14101E-01 28368   0.398E+00    0.368E+00
DAV:  21    -0.525918713611E+03   -0.69937E-02   -0.91968E-02 28368   0.294E+00    0.209E+00
DAV:  22    -0.525924453698E+03   -0.57401E-02   -0.64230E-02 28312   0.251E+00    0.983E-01
DAV:  23    -0.525929679025E+03   -0.52253E-02   -0.53288E-02 28368   0.195E+00    0.769E-01
DAV:  24    -0.525933686968E+03   -0.40079E-02   -0.39941E-02 28336   0.184E+00    0.104E+00
DAV:  25    -0.525936826056E+03   -0.31391E-02   -0.31713E-02 28352   0.149E+00    0.103E+00
DAV:  26    -0.525939280916E+03   -0.24549E-02   -0.24811E-02 28352   0.143E+00    0.834E-01
DAV:  27    -0.525941226592E+03   -0.19457E-02   -0.20032E-02 28368   0.111E+00    0.458E-01
DAV:  28    -0.525942850180E+03   -0.16236E-02   -0.16054E-02 28336   0.110E+00    0.521E-01
DAV:  29    -0.525944088738E+03   -0.12386E-02   -0.12748E-02 27984   0.861E-01    0.220E-01
DAV:  30    -0.525945090462E+03   -0.10017E-02   -0.10069E-02 27926   0.862E-01    0.113E-01
DAV:  31    -0.525945885560E+03   -0.79510E-03   -0.80164E-03 27128   0.684E-01    0.247E-01
DAV:  32    -0.525946525058E+03   -0.63950E-03   -0.63782E-03 26918   0.653E-01    0.306E-01
DAV:  33    -0.525947021721E+03   -0.49666E-03   -0.50963E-03 26064   0.523E-01    0.299E-01
DAV:  34    -0.525947427259E+03   -0.40554E-03   -0.40432E-03 25376   0.518E-01    0.268E-01
DAV:  35    -0.525947741774E+03   -0.31452E-03   -0.31843E-03 23568   0.399E-01    0.293E-01
DAV:  36    -0.525947993785E+03   -0.25201E-03   -0.25217E-03 22760   0.395E-01    0.261E-01
DAV:  37    -0.525948183589E+03   -0.18980E-03   -0.19501E-03 20920   0.306E-01    0.243E-01
DAV:  38    -0.525948331949E+03   -0.14836E-03   -0.15153E-03 19936   0.298E-01    0.241E-01
DAV:  39    -0.525948441951E+03   -0.11000E-03   -0.11322E-03 17592   0.226E-01    0.212E-01
DAV:  40    -0.525948529091E+03   -0.87139E-04   -0.89145E-04 16920   0.219E-01    0.207E-01
DAV:  41    -0.525948591574E+03   -0.62483E-04   -0.64644E-04 14960   0.176E-01    0.193E-01
DAV:  42    -0.525948637716E+03   -0.46142E-04   -0.49754E-04 14528   0.172E-01    0.116E-01
DAV:  43    -0.525948669320E+03   -0.31604E-04   -0.37247E-04 13872   0.151E-01    0.854E-02
DAV:  44    -0.525948696772E+03   -0.27452E-04   -0.29693E-04 13760   0.142E-01    0.855E-02
DAV:  45    -0.525948717314E+03   -0.20542E-04   -0.23680E-04 13704   0.130E-01    0.871E-02
DAV:  46    -0.525948734566E+03   -0.17252E-04   -0.19706E-04 13656   0.130E-01    0.633E-02
DAV:  47    -0.525948750144E+03   -0.15578E-04   -0.16230E-04 13536   0.122E-01    0.210E-02
DAV:  48    -0.525948764751E+03   -0.14607E-04   -0.14465E-04 13440   0.118E-01    0.124E-02
DAV:  49    -0.525948775886E+03   -0.11135E-04   -0.11885E-04 13216   0.114E-01    0.102E-02
DAV:  50    -0.525948783987E+03   -0.81013E-05   -0.98942E-05 13152   0.108E-01    0.568E-03
DAV:  51    -0.525948791192E+03   -0.72046E-05   -0.77152E-05 12528   0.107E-01    0.641E-03
DAV:  52    -0.525948798096E+03   -0.69036E-05   -0.65794E-05 12283   0.100E-01    0.936E-03
DAV:  53    -0.525948803603E+03   -0.55069E-05   -0.56875E-05 11960   0.989E-02
   1 F= -.52594880E+03 E0= -.52594880E+03  d E =-.257887E-37  mag=    -0.0000
```

Transport needs the bands' slopes within a few kT of each edge, which a uniform mesh smooths over where a valley is narrow. So the levels were found on an 8×6×4 mesh, and its spacing was then halved, up to three times, wherever a band bends sharply near an edge. That gave 112 distinct k-points, 72 of them on the uniform mesh. 8 valence and 4 conduction levels come within 1.2 eV of the edges, and BoltzTraP2 fitted each by a Fourier series that reaches 80 Å in real space. The density, the levels and the fit took 18067 s on 16 CPUs (Intel Xeon).

These are the levels in eV that VASP returned at those k-points, beginning with the nearest to either edge. V1 is the highest valence level and C1 the lowest conduction level.

| k | V3 | V2 | V1 | C1 | C2 | C3 |
| --- | --- | --- | --- | --- | --- | --- |
| (0, 0, 0) | 6.3496 | 6.4248 | 6.4248 | 8.2708 | 8.2708 | 9.4016 |
| (0, 0.5, 0) | 6.3576 | 6.4727 | 6.4727 | 9.3349 | 9.3349 | 9.5181 |
| (0.125, 0.5, 0.25) | 6.3710 | 6.4149 | 6.4721 | 9.4324 | 9.4697 | 9.5729 |
| (0.125, 0.5, −0.25) | 6.3710 | 6.4149 | 6.4721 | 9.4324 | 9.4697 | 9.5729 |
| (0, 0.333, 0) | 6.3519 | 6.4672 | 6.4672 | 8.9039 | 8.9039 | 9.4515 |
| (0.125, 0.5, 0) | 6.3500 | 6.4659 | 6.4659 | 9.3885 | 9.3885 | 9.5707 |
| (0.25, 0.5, 0.25) | 6.3673 | 6.3812 | 6.4649 | 9.5000 | 9.5918 | 9.6473 |
| (0.25, 0.5, −0.25) | 6.3673 | 6.3812 | 6.4649 | 9.5000 | 9.5918 | 9.6473 |
| (0.25, 0.333, 0.25) | 6.3583 | 6.3919 | 6.4647 | 9.3443 | 9.3728 | 9.5246 |
| (0.25, 0.333, −0.25) | 6.3583 | 6.3919 | 6.4647 | 9.3443 | 9.3728 | 9.5246 |
| (0.125, 0.333, 0.25) | 6.3613 | 6.4166 | 6.4641 | 9.1159 | 9.1267 | 9.4399 |
| (0.125, 0.333, −0.25) | 6.3613 | 6.4166 | 6.4641 | 9.1159 | 9.1267 | 9.4399 |
| (0.125, 0.333, 0) | 6.3436 | 6.4621 | 6.4621 | 9.0274 | 9.0274 | 9.4703 |
| (0, 0.25, 0) | 6.3478 | 6.4583 | 6.4583 | 8.6598 | 8.6598 | 9.4232 |
| (0.062, 0.25, 0) | 6.3449 | 6.4573 | 6.4573 | 8.7001 | 8.7001 | 9.4274 |
| (0.062, 0.25, 0.125) | 6.3493 | 6.4454 | 6.4568 | 8.7329 | 8.7377 | 9.4109 |
| (0.062, 0.25, −0.125) | 6.3493 | 6.4454 | 6.4568 | 8.7329 | 8.7377 | 9.4109 |
| (0.25, 0.167, 0.25) | 6.3582 | 6.3914 | 6.4529 | 9.1103 | 9.1623 | 9.4447 |
| (0.25, 0.167, −0.25) | 6.3582 | 6.3914 | 6.4529 | 9.1103 | 9.1623 | 9.4447 |
| (0, 0.5, 0.25) | 6.3692 | 6.4528 | 6.4528 | 9.4041 | 9.4041 | 9.5521 |
| (0, 0.25, 0.125) | 6.3488 | 6.4519 | 6.4519 | 8.6962 | 8.6962 | 9.4093 |
| (0.25, 0.333, 0) | 6.3408 | 6.4508 | 6.4508 | 9.3040 | 9.3040 | 9.5289 |
| (0.25, 0.5, 0) | 6.3476 | 6.4499 | 6.4499 | 9.4922 | 9.4922 | 9.6669 |
| (0.375, 0.167, 0.25) | 6.3648 | 6.3927 | 6.4457 | 9.4195 | 9.4967 | 9.5445 |
| (0.375, 0.167, −0.25) | 6.3648 | 6.3927 | 6.4457 | 9.4195 | 9.4967 | 9.5445 |
| (0, 0.333, 0.25) | 6.3607 | 6.4452 | 6.4452 | 9.0129 | 9.0129 | 9.4205 |
| (0, 0.167, 0) | 6.3461 | 6.4451 | 6.4451 | 8.4562 | 8.4562 | 9.4086 |
| (0.125, 0.167, 0) | 6.3357 | 6.4450 | 6.4450 | 8.6347 | 8.6347 | 9.4244 |
| (0.375, 0.333, 0.25) | 6.3580 | 6.3901 | 6.4450 | 9.5238 | 9.5703 | 9.6383 |
| (0.375, 0.333, −0.25) | 6.3580 | 6.3901 | 6.4450 | 9.5238 | 9.5703 | 9.6383 |
| (0.062, 0.167, 0) | 6.3428 | 6.4449 | 6.4449 | 8.5031 | 8.5031 | 9.4124 |
| (0.25, 0.167, 0) | 6.3311 | 6.4441 | 6.4441 | 9.0464 | 9.0464 | 9.4767 |
| (0.062, 0.167, 0.125) | 6.3480 | 6.4339 | 6.4427 | 8.5425 | 8.5488 | 9.3910 |
| (0.062, 0.167, −0.125) | 6.3480 | 6.4339 | 6.4427 | 8.5425 | 8.5488 | 9.3910 |
| (0.188, 0.083, 0.125) | 6.3457 | 6.4178 | 6.4427 | 8.7505 | 8.7723 | 9.4243 |
| (0.188, 0.083, −0.125) | 6.3457 | 6.4178 | 6.4427 | 8.7505 | 8.7723 | 9.4243 |
| (0.375, 0, 0.25) | 6.3722 | 6.3871 | 6.4409 | 9.3743 | 9.4786 | 9.5073 |
| (0.375, 0, −0.25) | 6.3722 | 6.3871 | 6.4409 | 9.3743 | 9.4786 | 9.5073 |
| (0.25, 0, 0.25) | 6.3672 | 6.3804 | 6.4399 | 9.0149 | 9.0772 | 9.4119 |
| (0.25, 0, −0.25) | 6.3672 | 6.3804 | 6.4399 | 9.0149 | 9.0772 | 9.4119 |
| (0.375, 0.5, 0.25) | 6.3593 | 6.3816 | 6.4397 | 9.6002 | 9.6737 | 9.7209 |
| (0.375, 0.5, −0.25) | 6.3593 | 6.3816 | 6.4397 | 9.6002 | 9.6737 | 9.7209 |
| (0.125, 0.167, 0.25) | 6.3547 | 6.4051 | 6.4385 | 8.7668 | 8.7920 | 9.3552 |
| (0.125, 0.167, −0.25) | 6.3547 | 6.4051 | 6.4385 | 8.7668 | 8.7920 | 9.3552 |
| (0, 0.167, 0.125) | 6.3461 | 6.4382 | 6.4382 | 8.5003 | 8.5003 | 9.3878 |
| (0.188, 0, 0.125) | 6.3478 | 6.4142 | 6.4381 | 8.7161 | 8.7387 | 9.4198 |
| (0.188, 0, −0.125) | 6.3478 | 6.4142 | 6.4381 | 8.7161 | 8.7387 | 9.4198 |
| (0.188, 0.083, 0) | 6.3297 | 6.4369 | 6.4369 | 8.7259 | 8.7259 | 9.4379 |
| (0.125, 0.083, 0.125) | 6.3488 | 6.4194 | 6.4354 | 8.5511 | 8.5654 | 9.3972 |
| (0.125, 0.083, −0.125) | 6.3488 | 6.4194 | 6.4354 | 8.5511 | 8.5654 | 9.3972 |
| (0.25, 0, 0) | 6.3298 | 6.4352 | 6.4352 | 8.9392 | 8.9392 | 9.4659 |
| (0.125, 0.083, 0) | 6.3365 | 6.4342 | 6.4342 | 8.5155 | 8.5155 | 9.4174 |
| (0.188, 0, 0) | 6.3304 | 6.4330 | 6.4330 | 8.6904 | 8.6904 | 9.4357 |
| (0.062, 0.083, 0) | 6.3444 | 6.4321 | 6.4321 | 8.3710 | 8.3710 | 9.4063 |
| (0, 0.083, 0) | 6.3477 | 6.4312 | 6.4312 | 8.3193 | 8.3193 | 9.4029 |
| (0.125, 0, 0.125) | 6.3514 | 6.4146 | 6.4299 | 8.5105 | 8.5254 | 9.3949 |
| (0.125, 0, −0.125) | 6.3514 | 6.4146 | 6.4299 | 8.5105 | 8.5254 | 9.3949 |
| (0.375, 0.167, 0) | 6.3548 | 6.4297 | 6.4297 | 9.4269 | 9.4269 | 9.5558 |
| (0.375, 0.333, 0) | 6.3594 | 6.4293 | 6.4293 | 9.5256 | 9.5256 | 9.6277 |
| (0.125, 0, 0) | 6.3378 | 6.4292 | 6.4292 | 8.4733 | 8.4733 | 9.4156 |
| (0.125, 0.5, 0.5) | 6.3624 | 6.4289 | 6.4289 | 9.5437 | 9.5437 | 9.6195 |
| (0.062, 0.083, 0.125) | 6.3506 | 6.4214 | 6.4288 | 8.4154 | 8.4226 | 9.3818 |
| (0.062, 0.083, −0.125) | 6.3506 | 6.4214 | 6.4288 | 8.4154 | 8.4226 | 9.3818 |
| (0.375, 0, 0) | 6.3541 | 6.4265 | 6.4265 | 9.3801 | 9.3801 | 9.5422 |
| (0.375, 0.5, 0) | 6.3632 | 6.4260 | 6.4260 | 9.5924 | 9.5924 | 9.7265 |
| (0.062, 0, 0) | 6.3461 | 6.4260 | 6.4260 | 8.3241 | 8.3241 | 9.4048 |
| (0, 0, 0.125) | 6.3482 | 6.4177 | 6.4177 | 8.3230 | 8.3230 | 9.3745 |
| (0.5, 0, 0.5) | 6.3323 | 6.4243 | 6.4243 | 9.5168 | 9.5168 | 9.6965 |
| (0, 0.083, 0.125) | 6.3469 | 6.4242 | 6.4242 | 8.3693 | 8.3693 | 9.3775 |
| (0.25, 0.333, 0.5) | 6.3198 | 6.4241 | 6.4241 | 9.4353 | 9.4353 | 9.5211 |
| (0.5, 0.167, 0.5) | 6.3221 | 6.4237 | 6.4237 | 9.5374 | 9.5374 | 9.6944 |
| (0.125, 0.333, 0.5) | 6.3530 | 6.4234 | 6.4234 | 9.3055 | 9.3055 | 9.3426 |
| (0.062, 0, 0.125) | 6.3530 | 6.4154 | 6.4226 | 8.3706 | 8.3781 | 9.3792 |
| (0.062, 0, −0.125) | 6.3530 | 6.4154 | 6.4226 | 8.3706 | 8.3781 | 9.3792 |
| (0.375, 0.167, 0.5) | 6.3155 | 6.4224 | 6.4224 | 9.4688 | 9.4688 | 9.5943 |
| (0.25, 0.5, 0.5) | 6.3239 | 6.4209 | 6.4209 | 9.5868 | 9.5868 | 9.7188 |
| (0.5, 0.167, 0.25) | 6.3498 | 6.4197 | 6.4197 | 9.5488 | 9.5488 | 9.6490 |
| (0.375, 0, 0.5) | 6.3235 | 6.4196 | 6.4196 | 9.4391 | 9.4391 | 9.5780 |
| (0, 0.167, 0.25) | 6.3474 | 6.4192 | 6.4192 | 8.6241 | 8.6241 | 9.3173 |
| (0.125, 0, 0.25) | 6.3629 | 6.3876 | 6.4188 | 8.6278 | 8.6579 | 9.3198 |
| (0.125, 0, −0.25) | 6.3629 | 6.3876 | 6.4188 | 8.6278 | 8.6579 | 9.3198 |
| (0.5, 0, 0.25) | 6.3565 | 6.4186 | 6.4186 | 9.5278 | 9.5278 | 9.6436 |
| (0.25, 0.167, 0.5) | 6.3154 | 6.4175 | 6.4175 | 9.2865 | 9.2865 | 9.3647 |
| (0.375, 0.333, 0.5) | 6.3071 | 6.4158 | 6.4158 | 9.5611 | 9.5611 | 9.6663 |
| (0.5, 0.333, 0.25) | 6.3400 | 6.4152 | 6.4152 | 9.6218 | 9.6218 | 9.6812 |
| (0.062, 0.083, 0.25) | 6.3549 | 6.3987 | 6.4133 | 8.5461 | 8.5607 | 9.3016 |
| (0.062, 0.083, −0.25) | 6.3549 | 6.3987 | 6.4133 | 8.5461 | 8.5607 | 9.3016 |
| (0.5, 0.333, 0.5) | 6.3065 | 6.4122 | 6.4122 | 9.6178 | 9.6178 | 9.7156 |
| (0.5, 0.5, 0.25) | 6.3382 | 6.4087 | 6.4087 | 9.7155 | 9.7155 | 9.7279 |
| (0, 0.5, 0.5) | 6.4073 | 6.4073 | 6.4073 | 9.5428 | 9.5428 | 9.5428 |
| (0.062, 0, 0.25) | 6.3574 | 6.3919 | 6.4071 | 8.5067 | 8.5220 | 9.2932 |
| (0.062, 0, −0.25) | 6.3574 | 6.3919 | 6.4071 | 8.5067 | 8.5220 | 9.2932 |
| (0.25, 0, 0.5) | 6.3162 | 6.4070 | 6.4070 | 9.2283 | 9.2283 | 9.3153 |
| (0.375, 0.5, 0.5) | 6.3069 | 6.4058 | 6.4058 | 9.6709 | 9.6709 | 9.7566 |
| (0, 0.083, 0.25) | 6.3453 | 6.4046 | 6.4046 | 8.5089 | 8.5089 | 9.2934 |
| (0.125, 0.167, 0.5) | 6.3340 | 6.4021 | 6.4021 | 9.0840 | 9.0840 | 9.1208 |
| (0.5, 0.5, 0.5) | 6.3029 | 6.3999 | 6.3999 | 9.7424 | 9.7424 | 9.7605 |
| (0, 0, 0.25) | 6.3454 | 6.3979 | 6.3979 | 8.4686 | 8.4686 | 9.2857 |
| (0, 0.333, 0.5) | 6.3966 | 6.3966 | 6.3966 | 9.2534 | 9.2534 | 9.2534 |
| (0.5, 0, 0) | 6.3949 | 6.3949 | 6.3949 | 9.5672 | 9.5672 | 9.5672 |
| (0.5, 0.167, 0) | 6.3949 | 6.3949 | 6.3949 | 9.5835 | 9.5835 | 9.5835 |
| (0.5, 0.333, 0) | 6.3941 | 6.3941 | 6.3941 | 9.6361 | 9.6361 | 9.6361 |
| (0.5, 0.5, 0) | 6.3934 | 6.3934 | 6.3934 | 9.6938 | 9.6938 | 9.6938 |
| (0.062, 0.083, 0.375) | 6.3557 | 6.3738 | 6.3921 | 8.7369 | 8.7576 | 9.1526 |
| (0.062, 0.083, −0.375) | 6.3557 | 6.3738 | 6.3921 | 8.7369 | 8.7576 | 9.1526 |
| (0.062, 0, 0.375) | 6.3614 | 6.3618 | 6.3862 | 8.7051 | 8.7267 | 9.1370 |
| (0.062, 0, −0.375) | 6.3614 | 6.3618 | 6.3862 | 8.7051 | 8.7267 | 9.1370 |
| (0.125, 0, 0.5) | 6.3251 | 6.3851 | 6.3851 | 8.9981 | 8.9981 | 9.0430 |
| (0, 0.083, 0.375) | 6.3468 | 6.3788 | 6.3788 | 8.7104 | 8.7104 | 9.1416 |
| (0, 0, 0.375) | 6.3448 | 6.3725 | 6.3725 | 8.6780 | 8.6780 | 9.1266 |
| (0, 0.167, 0.5) | 6.3694 | 6.3694 | 6.3694 | 9.0042 | 9.0042 | 9.0042 |
| (0, 0, 0.5) | 6.3525 | 6.3525 | 6.3525 | 8.9116 | 8.9116 | 8.9116 |

BoltzTraP2 returned 6.4781 eV for the valence band's top and 8.2708 eV for the conduction band's bottom. Their difference is a gap of 1.793 eV, against 0.844 eV in the run that relaxed the cell, which had rVV10 and other settings, and no Hubbard term. The gap is left as it is, with no hybrid's correction.

A series can swing between its points, so 40 further k-points beside the edges were calculated and kept out of the fit:

| k | V1 calculated | V1 fitted | C1 calculated | C1 fitted |
| --- | --- | --- | --- | --- |
| (−0.009, −0.007, 0.007) | 6.4249 | 6.4249 | 8.2724 | 8.2724 |
| (−0.007, 0.019, −0.039) | 6.4246 | 6.4246 | 8.2790 | 8.2784 |
| (0.024, −0.047, −0.024) | 6.4272 | 6.4272 | 8.2960 | 8.2959 |
| (0.044, 0.038, −0.102) | 6.4241 | 6.4242 | 8.3396 | 8.3389 |
| (−0.009, −0.007, 0.257) | 6.3977 | 6.3978 | 8.4794 | 8.4780 |
| (−0.007, 0.019, 0.211) | 6.4063 | 6.4059 | 8.4164 | 8.4212 |
| (0.024, −0.047, 0.226) | 6.4075 | 6.4072 | 8.4520 | 8.4556 |
| (0.044, 0.038, 0.148) | 6.4200 | 6.4198 | 8.3748 | 8.3765 |
| (−0.009, 0.159, 0.007) | 6.4438 | 6.4438 | 8.4425 | 8.4423 |
| (−0.007, 0.185, −0.039) | 6.4477 | 6.4478 | 8.5019 | 8.5026 |
| (0.024, 0.12, −0.024) | 6.4370 | 6.4370 | 8.3779 | 8.3773 |
| (0.044, 0.205, −0.102) | 6.4496 | 6.4495 | 8.5894 | 8.5908 |
| (−0.009, 0.159, 0.257) | 6.4176 | 6.4175 | 8.6208 | 8.6209 |
| (−0.007, 0.185, 0.211) | 6.4305 | 6.4306 | 8.6144 | 8.6136 |
| (0.024, 0.12, 0.226) | 6.4177 | 6.4176 | 8.5230 | 8.5244 |
| (0.044, 0.205, 0.148) | 6.4461 | 6.4460 | 8.6173 | 8.6180 |
| (−0.009, 0.326, 0.007) | 6.4666 | 6.4666 | 8.8827 | 8.8813 |
| (−0.007, 0.352, −0.039) | 6.4682 | 6.4685 | 8.9648 | 8.9724 |
| (0.024, 0.286, −0.024) | 6.4628 | 6.4628 | 8.7689 | 8.7664 |
| (0.044, 0.371, −0.102) | 6.4695 | 6.4709 | 9.0513 | 9.0698 |
| (−0.009, 0.493, 0.007) | 6.4728 | 6.4728 | 9.3330 | 9.3339 |
| (−0.007, −0.481, −0.039) | 6.4725 | 6.4727 | 9.3222 | 9.3278 |
| (0.024, 0.453, −0.024) | 6.4726 | 6.4729 | 9.2641 | 9.2874 |
| (0.044, −0.462, −0.102) | 6.4731 | 6.4746 | 9.3041 | 9.3184 |
| (0.116, −0.007, 0.007) | 6.4291 | 6.4291 | 8.4473 | 8.4473 |
| (0.119, 0.019, −0.039) | 6.4307 | 6.4306 | 8.4586 | 8.4587 |
| (0.149, −0.047, −0.024) | 6.4338 | 6.4337 | 8.5628 | 8.5631 |
| (0.169, 0.038, −0.102) | 6.4371 | 6.4371 | 8.6475 | 8.6483 |
| (0.116, 0.493, 0.007) | 6.4676 | 6.4680 | 9.3798 | 9.3799 |
| (0.119, −0.481, −0.039) | 6.4708 | 6.4719 | 9.3720 | 9.3745 |
| (0.149, 0.453, −0.024) | 6.4665 | 6.4670 | 9.3576 | 9.3686 |
| (0.169, −0.462, −0.102) | 6.4728 | 6.4747 | 9.3974 | 9.3998 |
| (0.116, 0.493, 0.257) | 6.4710 | 6.4706 | 9.4302 | 9.4300 |
| (0.119, −0.481, 0.211) | 6.4744 | 6.4753 | 9.4063 | 9.4071 |
| (0.149, 0.453, 0.226) | 6.4738 | 6.4747 | 9.3976 | 9.4028 |
| (0.169, −0.462, 0.148) | 6.4749 | 6.4767 | 9.4046 | 9.4063 |
| (0.116, 0.493, −0.243) | 6.4723 | 6.4723 | 9.4243 | 9.4239 |
| (0.119, −0.481, −0.289) | 6.4677 | 6.4666 | 9.4386 | 9.4409 |
| (0.149, 0.453, −0.274) | 6.4700 | 6.4701 | 9.4174 | 9.4238 |
| (0.169, −0.462, −0.352) | 6.4597 | 6.4600 | 9.4751 | 9.4849 |

Over all the bands, weighted by how near each level is to its edge, the root mean square miss is 1.6 meV. The series overshoots the calculated edges by 5 meV at most.

### Valleys and band edges

A valley is a minimum of a band's distance from the gap. Minima with a barrier of under 15 meV between them count as one valley, which is placed at a point of symmetry if it holds one, and its depth is that of its lowest point. These lie within 0.3 eV of their edge. Copies are those that symmetry makes, less any that are joined in that way, and more copies or bands hold more carriers at the same energy. Each band here holds one electron to a cell, since the two spins are counted apart.

| Carriers | k | Depth (eV) | Copies | Bands |
| --- | --- | --- | --- | --- |
| holes | (0, 0.5, 0) | 0.000 | 1 | 2 |
| holes | (0, 0.5, 0.5) | 0.071 | 1 | 1 |
| holes | (0.5, 0, 0) | 0.083 | 1 | 2 |
| holes | (0.5, 0, 0.5) | 0.236 | 1 | 2 |
| holes | (0, 0, 0.5) | 0.274 | 1 | 2 |
| electrons | (0, 0, 0) | 0.000 | 1 | 2 |

The highest valence band is 0.12 eV wide among the calculated points, and the lowest conduction band 1.47 eV.

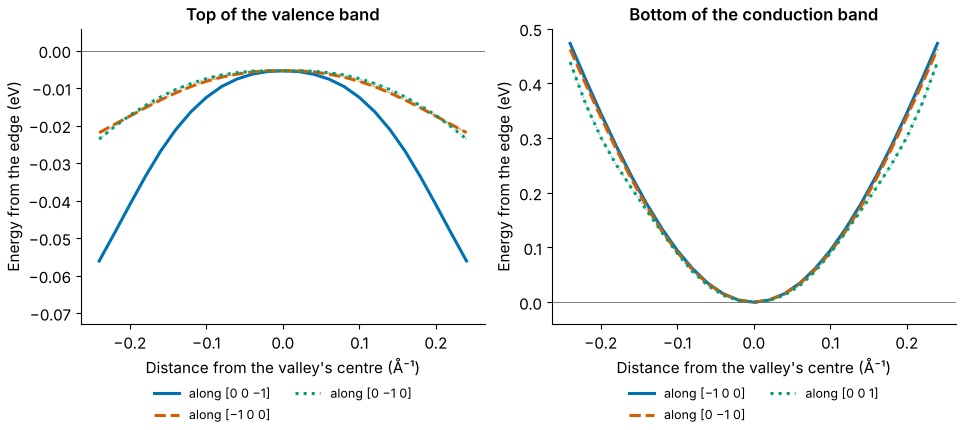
The interpolated bands of GdMnSbO5 (S2) near each edge, in r²SCAN+U, along the three principal axes of that side's conductivity. Thick lines are the band at the edge, and thin ones any of the next three that come into view. The two panels have their own scales.

The band at the holes' edge, in eV from that edge, through k = (0, 0.5, 0):

| Distance (Å⁻¹) | Along [0 0 −1] | Along [−1 0 0] | Along [0 −1 0] |
| --- | --- | --- | --- |
| −0.24 | −0.0561 | −0.0219 | −0.0236 |
| −0.22 | −0.0487 | −0.0197 | −0.0203 |
| −0.20 | −0.0411 | −0.0175 | −0.0173 |
| −0.18 | −0.0337 | −0.0153 | −0.0147 |
| −0.16 | −0.0269 | −0.0132 | −0.0124 |
| −0.14 | −0.0211 | −0.0113 | −0.0104 |
| −0.12 | −0.0163 | −0.0096 | −0.0088 |
| −0.10 | −0.0125 | −0.0082 | −0.0075 |
| −0.08 | −0.0096 | −0.0071 | −0.0065 |
| −0.06 | −0.0076 | −0.0063 | −0.0059 |
| −0.04 | −0.0063 | −0.0057 | −0.0055 |
| −0.02 | −0.0056 | −0.0054 | −0.0054 |
| 0.00 | −0.0054 | −0.0054 | −0.0054 |
| 0.02 | −0.0056 | −0.0054 | −0.0054 |
| 0.04 | −0.0063 | −0.0057 | −0.0055 |
| 0.06 | −0.0076 | −0.0063 | −0.0059 |
| 0.08 | −0.0096 | −0.0071 | −0.0065 |
| 0.10 | −0.0125 | −0.0082 | −0.0075 |
| 0.12 | −0.0163 | −0.0096 | −0.0088 |
| 0.14 | −0.0211 | −0.0113 | −0.0104 |
| 0.16 | −0.0269 | −0.0132 | −0.0124 |
| 0.18 | −0.0337 | −0.0153 | −0.0147 |
| 0.20 | −0.0411 | −0.0175 | −0.0173 |
| 0.22 | −0.0487 | −0.0197 | −0.0203 |
| 0.24 | −0.0561 | −0.0219 | −0.0236 |

Its rise is its mean move away from the gap at ±0.04 Å⁻¹, and a parabola has m/mₑ = 3.81 eV Å² × k² over that rise. These masses are the fitted series' at this one point, and the next section's average over all the warm carriers. A rise that is smaller than the fit's miss of 1.6 meV gives only a rough one.

| Along | Rise (meV) | Mass (mₑ) |
| --- | --- | --- |
| [0 0 −1] | 0.90 | 6.8 |
| [−1 0 0] | 0.30 | 20 |
| [0 −1 0] | 0.10 | flat |

The band at the electrons' edge, in eV from that edge, through k = (0, 0, 0):

| Distance (Å⁻¹) | Along [−1 0 0] | Along [0 −1 0] | Along [0 0 1] |
| --- | --- | --- | --- |
| −0.24 | 0.4729 | 0.4622 | 0.4390 |
| −0.22 | 0.4081 | 0.3995 | 0.3634 |
| −0.20 | 0.3457 | 0.3389 | 0.3016 |
| −0.18 | 0.2864 | 0.2805 | 0.2519 |
| −0.16 | 0.2309 | 0.2253 | 0.2089 |
| −0.14 | 0.1800 | 0.1748 | 0.1679 |
| −0.12 | 0.1344 | 0.1299 | 0.1276 |
| −0.10 | 0.0947 | 0.0913 | 0.0894 |
| −0.08 | 0.0613 | 0.0592 | 0.0561 |
| −0.06 | 0.0347 | 0.0338 | 0.0303 |
| −0.04 | 0.0155 | 0.0152 | 0.0128 |
| −0.02 | 0.0039 | 0.0038 | 0.0031 |
| 0.00 | 0.0000 | 0.0000 | 0.0000 |
| 0.02 | 0.0039 | 0.0038 | 0.0031 |
| 0.04 | 0.0155 | 0.0152 | 0.0128 |
| 0.06 | 0.0347 | 0.0338 | 0.0303 |
| 0.08 | 0.0613 | 0.0592 | 0.0561 |
| 0.10 | 0.0947 | 0.0913 | 0.0894 |
| 0.12 | 0.1344 | 0.1299 | 0.1276 |
| 0.14 | 0.1800 | 0.1748 | 0.1679 |
| 0.16 | 0.2309 | 0.2253 | 0.2089 |
| 0.18 | 0.2864 | 0.2805 | 0.2519 |
| 0.20 | 0.3457 | 0.3389 | 0.3016 |
| 0.22 | 0.4081 | 0.3995 | 0.3634 |
| 0.24 | 0.4729 | 0.4622 | 0.4390 |

Its rises and masses are found in the same way.

| Along | Rise (meV) | Mass (mₑ) |
| --- | --- | --- |
| [−1 0 0] | 15.50 | 0.39 |
| [0 −1 0] | 15.20 | 0.40 |
| [0 0 1] | 12.80 | 0.48 |

### Effective masses

The mass that counts for conduction averages over every valley and band that the carriers occupy. With one time τ between collisions, σ = ne²τ/m, so the calculated σ/τ and n give the tensor 1/m without any knowledge of τ.

For holes at 300 K, BoltzTraP2 returned these densities and conductivities, with σ/τ in 10¹⁶ S/(m s):

| Fermi level into the band (eV) | Holes per cm³ | xx | xy | xz | yy | yz | zz |
| --- | --- | --- | --- | --- | --- | --- | --- |
| −0.290 | 1.36×10¹⁶ | 0.0013 | 0.0000 | 0.0000 | 0.0028 | 0.0000 | 0.0078 |
| −0.270 | 2.96×10¹⁶ | 0.0028 | 0.0000 | 0.0000 | 0.0060 | 0.0000 | 0.0170 |
| −0.250 | 6.41×10¹⁶ | 0.0061 | 0.0000 | 0.0000 | 0.0130 | 0.0000 | 0.0369 |
| −0.230 | 1.39×10¹⁷ | 0.0133 | 0.0000 | 0.0000 | 0.0281 | 0.0000 | 0.0799 |
| −0.210 | 3.01×10¹⁷ | 0.0289 | 0.0000 | 0.0000 | 0.0608 | 0.0000 | 0.1733 |
| −0.190 | 6.52×10¹⁷ | 0.0625 | 0.0000 | 0.0000 | 0.1319 | 0.0000 | 0.3755 |
| −0.170 | 1.41×10¹⁸ | 0.1355 | 0.0000 | 0.0000 | 0.2857 | 0.0000 | 0.8137 |
| −0.150 | 3.06×10¹⁸ | 0.2934 | 0.0000 | 0.0000 | 0.6189 | 0.0000 | 1.7622 |
| −0.130 | 6.63×10¹⁸ | 0.6346 | 0.0000 | 0.0000 | 1.3392 | 0.0000 | 3.8130 |
| −0.110 | 1.43×10¹⁹ | 1.3690 | 0.0000 | 0.0000 | 2.8923 | 0.0000 | 8.2330 |
| −0.090 | 3.09×10¹⁹ | 2.9370 | 0.0000 | 0.0000 | 6.2199 | 0.0000 | 17.6973 |
| −0.070 | 6.61×10¹⁹ | 6.2276 | 0.0000 | 0.0000 | 13.2567 | 0.0000 | 37.6827 |

Between those rows, the 1.0×10¹⁷ holes per cm³ of a net doping of 10¹⁷ have this σ/τ, in the same unit:

```
    0.009589     0.000000     0.000000
    0.000000     0.020217     0.000000
    0.000000     0.000000     0.057570
```

Dividing by ne²/mₑ = 0.2818, also in that unit, gives 1/m in 1/mₑ:

```
    0.03403     0.00000     0.00000
    0.00000     0.07174     0.00000
    0.00000     0.00000     0.20430
```

Its principal masses are 4.9 along [0 0 −1], 14 along [−1 0 0] and 29 along [0 −1 0]. The conductivity mass of grains side by side is their harmonic mean, 9.68 mₑ. The Fermi level lies 0.238 eV from the edge, inside the gap, where one parabolic band of free electrons would hold 2.47×10¹⁵ per cm³. The density-of-states mass is therefore (1.00×10¹⁷/2.47×10¹⁵)^(2/3) = 11.8 mₑ.

With four different tenths of the k-points left out of the fit, though never the two at the edges, the conductivity mass is 10.00, 9.711, 9.643 and 9.659. Its largest change, 0.32 mₑ, is taken as the error from the sampling.

For electrons at 300 K, BoltzTraP2 returned these densities and conductivities, with σ/τ in 10¹⁶ S/(m s):

| Fermi level into the band (eV) | Electrons per cm³ | xx | xy | xz | yy | yz | zz |
| --- | --- | --- | --- | --- | --- | --- | --- |
| −0.163 | 1.26×10¹⁶ | 0.0846 | 0.0000 | 0.0000 | 0.0877 | 0.0000 | 0.0803 |
| −0.143 | 2.74×10¹⁶ | 0.1833 | 0.0000 | 0.0000 | 0.1900 | 0.0000 | 0.1739 |
| −0.123 | 5.93×10¹⁶ | 0.3967 | 0.0000 | 0.0000 | 0.4113 | 0.0000 | 0.3764 |
| −0.103 | 1.28×10¹⁷ | 0.8568 | 0.0000 | 0.0000 | 0.8882 | 0.0000 | 0.8131 |
| −0.083 | 2.75×10¹⁷ | 1.8427 | 0.0000 | 0.0000 | 1.9104 | 0.0000 | 1.7493 |
| −0.063 | 5.87×10¹⁷ | 3.9287 | 0.0000 | 0.0000 | 4.0735 | 0.0000 | 3.7321 |
| −0.043 | 1.23×10¹⁸ | 8.2305 | 0.0000 | 0.0000 | 8.5357 | 0.0000 | 7.8294 |
| −0.023 | 2.50×10¹⁸ | 16.6862 | 0.0000 | 0.0000 | 17.3119 | 0.0000 | 15.9132 |
| −0.003 | 4.82×10¹⁸ | 32.0461 | 0.0000 | 0.0000 | 33.2683 | 0.0000 | 30.6857 |
| +0.017 | 8.64×10¹⁸ | 57.1000 | 0.0000 | 0.0000 | 59.3218 | 0.0000 | 54.9640 |
| +0.037 | 1.42×10¹⁹ | 93.4499 | 0.0000 | 0.0000 | 97.1441 | 0.0000 | 90.4161 |
| +0.057 | 2.17×10¹⁹ | 141.0730 | 0.0000 | 0.0000 | 146.6760 | 0.0000 | 136.9170 |
| +0.077 | 3.09×10¹⁹ | 198.9780 | 0.0000 | 0.0000 | 206.8000 | 0.0000 | 193.0100 |
| +0.097 | 4.17×10¹⁹ | 266.0090 | 0.0000 | 0.0000 | 276.1840 | 0.0000 | 256.7400 |
| +0.117 | 5.41×10¹⁹ | 341.1980 | 0.0000 | 0.0000 | 353.6900 | 0.0000 | 326.2400 |
| +0.137 | 6.80×10¹⁹ | 423.7880 | 0.0000 | 0.0000 | 438.4750 | 0.0000 | 400.0420 |

Between those rows, the 1.0×10¹⁷ electrons per cm³ of a net doping of 10¹⁷ have this σ/τ, in the same unit:

```
    0.6693     0.0000     0.0000
    0.0000     0.6938     0.0000
    0.0000     0.0000     0.6351
```

Dividing by ne²/mₑ = 0.2818, also in that unit, gives 1/m in 1/mₑ:

```
    2.375     0.000     0.000
    0.000     2.462     0.000
    0.000     0.000     2.254
```

Its principal masses are 0.41 along [−1 0 0], 0.42 along [0 −1 0] and 0.44 along [0 0 −1]. The conductivity mass of grains side by side is their harmonic mean, 0.423 mₑ. The Fermi level lies 0.109 eV from the edge, inside the gap, where one parabolic band of free electrons would hold 3.66×10¹⁷ per cm³. The density-of-states mass is therefore (1.00×10¹⁷/3.66×10¹⁷)^(2/3) = 0.421 mₑ.

With four different tenths of the k-points left out of the fit, though never the two at the edges, the conductivity mass is 0.4233, 0.4233, 0.4235 and 0.4234. Its largest change, 4.2×10⁻⁴ mₑ, is taken as the error from the sampling. BoltzTraP2's four fits and sums, for both carriers, took 17 s on 4 CPUs (AMD EPYC).

Hotter carriers reach further from the edge, where a band is no longer a parabola and other valleys begin:

| Carriers | T (K) | Lightest | Middle | Heaviest | Conductivity mass | Density-of-states mass |
| --- | --- | --- | --- | --- | --- | --- |
| holes | 300 | 4.89 | 13.9 | 29.4 | 9.68 | 11.8 |
| holes | 600 | 8.73 | 23.3 | over 30 | 17.2 | 10.6 |
| holes | 900 | 13.2 | over 30 | over 30 | 25.9 | 9.54 |
| electrons | 300 | 0.406 | 0.421 | 0.444 | 0.423 | 0.421 |
| electrons | 600 | 0.427 | 0.443 | 0.466 | 0.445 | 0.428 |
| electrons | 900 | 0.450 | 0.465 | 0.497 | 0.470 | 0.439 |

### Polarons

A carrier in a polar crystal polarises the ions round it, and drags that cloud along. The coupling comes from the gap between the electronic permittivity ε∞ and the static one ε₀, which were calculated with the infrared response:

```
    4.042     0.000     0.000
    0.000     4.097     0.000
    0.000     0.000     4.114
```

```
   18.505     0.000     0.000
    0.000    14.224     0.000
    0.000     0.000    16.045
```

For long waves along x, y and z the longitudinal modes are the zeros of ε(ω), and each contributes a part of 1/ε∞ − 1/ε₀, here divided by three for the mean over the directions. The strongest are:

| Wave along | Energy (meV) | Frequency (THz) | Part of 1/ε∞ − 1/ε₀ |
| --- | --- | --- | --- |
| x | 86.4 | 20.89 | 0.0237 |
| z | 87.6 | 21.19 | 0.0220 |
| y | 90.5 | 21.89 | 0.0180 |
| y | 86.8 | 20.99 | 0.0086 |
| z | 29.3 | 7.10 | 0.0078 |
| y | 67.2 | 16.24 | 0.0073 |
| x | 87.8 | 21.23 | 0.0073 |
| z | 86.1 | 20.83 | 0.0071 |
| x | 58.7 | 14.21 | 0.0065 |
| x | 66.0 | 15.95 | 0.0064 |
| z | 55.8 | 13.50 | 0.0057 |
| x | 79.1 | 19.13 | 0.0053 |
| z | 62.2 | 15.05 | 0.0048 |
| y | 70.7 | 17.10 | 0.0048 |
| y | 21.9 | 5.30 | 0.0043 |
| y | 68.5 | 16.56 | 0.0040 |
| z | 68.8 | 16.64 | 0.0039 |
| y | 45.9 | 11.10 | 0.0037 |
| x | 55.5 | 13.42 | 0.0030 |
| x | 46.1 | 11.15 | 0.0029 |
| x | 12.4 | 3.01 | 0.0028 |
| x | 33.7 | 8.14 | 0.0022 |
| z | 61.0 | 14.75 | 0.0019 |
| y | 14.4 | 3.48 | 0.0018 |
| y | 36.4 | 8.80 | 0.0016 |
| y | 72.0 | 17.41 | 0.0015 |
| z | 46.9 | 11.34 | 0.0013 |
| x | 15.2 | 3.68 | 0.0011 |
| x | 18.5 | 4.47 | 0.0010 |
| z | 16.1 | 3.88 | 0.0009 |

All of them add up to 0.1826. They are replaced by the one phonon that a slow carrier would absorb as often, which is 54.8 meV at 300 K.

For holes, with their conductivity mass at 300 K, Fröhlich's coupling is α = (1/ε∞ − 1/ε₀) √(m Ry/ħω) = 0.1826 × √(9.68 × 13.606/0.0548) = 8.95. Feynman's model ties the carrier by a spring to a second particle that stands for the cloud, and chooses its two frequencies v and w, in units of ω, to make the energy least. At 0 K they are 9.73 and 1.29, which binds the polaron by 624 meV. At 300 K the free energy is least for 12.67 and 1.62. The length √(ħ/mω) is 3.8 Å, so the radius is 3.8 × √(3v/(2(v² − w²))) = 1.3 Å. That is under 5 Å, no more than a few bonds, so the continuum fails: its binding isn't to be believed, and its mass and mobility aren't given. Such a carrier is likely to trap itself on one site and move by hopping.

For electrons, with their conductivity mass at 300 K, Fröhlich's coupling is α = (1/ε∞ − 1/ε₀) √(m Ry/ħω) = 0.1826 × √(0.423 × 13.606/0.0548) = 1.87. Feynman's model ties the carrier by a spring to a second particle that stands for the cloud, and chooses its two frequencies v and w, in units of ω, to make the energy least. At 0 K they are 3.23 and 2.75, which binds the polaron by 105 meV. At 300 K the free energy is least for 4.26 and 3.29. The length √(ħ/mω) is 18.1 Å, so the radius is 18.1 × √(3v/(2(v² − w²))) = 17 Å. That spans many atoms, so the continuum applies. The mass rises by a factor of about (v/w)² = 1.67, and Hellwarth and Biaggio's formula gives a mobility of 36 cm²/(V s).

| Carriers | T (K) | Phonon (meV) | α | v | w | Radius (Å) | Mobility (cm²/(V s)) |
| --- | --- | --- | --- | --- | --- | --- | --- |
| holes | 300 | 54.8 | 8.95 | 12.67 | 1.62 | 1.3 | none |
| holes | 600 | 58.2 | 8.68 | 14.35 | 3.12 | 1.2 | none |
| holes | 900 | 58.8 | 8.64 | 16.98 | 5.20 | 1.1 | none |
| electrons | 300 | 54.8 | 1.87 | 4.26 | 3.29 | 17 | 36 |
| electrons | 600 | 58.2 | 1.82 | 6.86 | 5.60 | 14 | 17 |
| electrons | 900 | 58.8 | 1.81 | 9.70 | 8.18 | 13 | 13 |

The model takes one round, parabolic band, with its mass at 300 K in every row, and one phonon, and leaves out the short-range pull of the lattice, which can trap a carrier even where the radius is large.

### The undoped crystal, and its dopants

A band holds carriers as N = 2(m kT/2πħ²)^(3/2) levels at its edge would, with m the density-of-states mass above. Heat then excites nᵢ = √(N_c N_v) exp(−E_g/2kT) of each kind. The gap is 1.793 eV, as these bands have it, and is kept at its value for atoms at rest.

| T (K) | N_c (per cm³) | N_v (per cm³) | E_g/2kT | nᵢ (per cm³) | Fermi level above the valence top (eV) |
| --- | --- | --- | --- | --- | --- |
| 300 | 6.86×10¹⁸ | 1.01×10²¹ | 34.67 | 72900 | 0.961 |
| 600 | 1.99×10¹⁹ | 2.46×10²¹ | 17.34 | 6.53×10¹² | 1.021 |
| 900 | 3.79×10¹⁹ | 3.84×10²¹ | 11.56 | 3.65×10¹⁵ | 1.076 |

A singly charged acceptor that kept the band's shape would hold one of its holes as a hydrogen atom does. With the mean static permittivity of 16.26, it is bound by 13.606 eV × 9.68/16.26² = 498 meV, at a radius of 0.529 Å × 16.26/9.68 = 0.89 Å. That is under 5 Å, too small for this picture, so the real level depends on the dopant and is likely to be deep.

A singly charged donor that kept the band's shape would hold one of its electrons as a hydrogen atom does. With the mean static permittivity of 16.26, it is bound by 13.606 eV × 0.423/16.26² = 21.8 meV, at a radius of 0.529 Å × 16.26/0.423 = 20 Å.

Doping fills the band, which moves the absorption edge up once the Fermi level is inside it, and the free carriers reflect light below their plasma energy ħ√((σ/τ)/(ε_vac ε∞)), where ε_vac is the vacuum's permittivity. Carriers with a mass over 3 are left out. With a mean ε∞ of 4.08, at 300 K:

| Carriers | Per cm³ | Fermi level into the band (eV) | Mean σ/τ (10¹⁶ S/(m s)) | Plasma energy (eV) |
| --- | --- | --- | --- | --- |
| electrons | 10¹⁸ | −0.048 | 6.66 | 0.0282 |
| electrons | 10¹⁹ | +0.023 | 66.1 | 0.0890 |
| electrons | 10²⁰ | +0.177 | 597 | 0.267 |

### The Hall effect

With one kind of carrier alone, a Hall measurement gives n/r in place of the carriers' density n. With one time between collisions, the factor r is 1 for a single parabolic band, and departs from it where bands are warped or where light and heavy carriers conduct together. The sums were taken on a mesh of 99×75×49. For each carrier, S is the sum of v²(−∂f/∂E) along an axis, in 1/mₑ, and A is that of the slopes times the band's curvature in the plane of two axes, in 1/mₑ². For a field along axis 3, r₃ = A₁₂/(S₁S₂), and likewise for the others. None is given where the carriers would have to move along an axis with a mass over 3, since they would hop. A time that changes with energy would raise r. The fit and these sums took 11 s on 16 CPUs (AMD EPYC).

For electrons, axes 1, 2 and 3 lie along [1 0 0], [0 1 0] and [0 0 −1].

| T (K) | Per cm³ | S₁ | S₂ | S₃ | A₂₃ | A₁₃ | A₁₂ | r₁ | r₂ | r₃ |
| --- | --- | --- | --- | --- | --- | --- | --- | --- | --- | --- |
| 300 | 10¹⁷ | 2.463 | 2.375 | 2.254 | 5.355 | 5.547 | 5.857 | 1.00 | 1.00 | 1.00 |
| 300 | 10¹⁹ | 2.434 | 2.343 | 2.259 | 5.296 | 5.496 | 5.709 | 1.00 | 1.00 | 1.00 |
| 300 | 10²⁰ | 2.224 | 2.156 | 1.974 | 4.271 | 4.396 | 4.802 | 1.00 | 1.00 | 1.00 |
| 600 | 10¹⁷ | 2.342 | 2.259 | 2.145 | 4.870 | 5.042 | 5.312 | 1.00 | 1.00 | 1.00 |
| 600 | 10¹⁹ | 2.322 | 2.240 | 2.125 | 4.784 | 4.952 | 5.221 | 1.01 | 1.00 | 1.00 |
| 600 | 10²⁰ | 2.166 | 2.098 | 1.919 | 4.050 | 4.173 | 4.563 | 1.01 | 1.00 | 1.00 |
| 900 | 10¹⁷ | 2.224 | 2.149 | 2.014 | 4.373 | 4.520 | 4.824 | 1.01 | 1.01 | 1.01 |
| 900 | 10¹⁹ | 2.209 | 2.135 | 1.996 | 4.307 | 4.450 | 4.760 | 1.01 | 1.01 | 1.01 |
| 900 | 10²⁰ | 2.086 | 2.020 | 1.858 | 3.791 | 3.908 | 4.259 | 1.01 | 1.01 | 1.01 |

### Limits

A mass's error bar is its largest change when a tenth of the k-points is left out of the fit. That covers the sampling alone, and not the functional or the model. Two of the holes' bands meet within 0.1 eV of the edge. The series rounds such a crossing, which can move the mass by more than its error bar. Spin–orbit coupling is left out, though it's strong in the open f shell of Gd. So the moments are of spin alone, and wherever f states carry the current these values may be off by far more than their error bars. Any open shell's filling is the one in which the run settled, and wasn't compared with others. No Boltzmann mobility is given. Moments that heat has disordered would scatter the carriers and change their bands, which this calculation leaves out. Whether the crystal can be doped is a question for its defects.
